# Raman spectra of a single crystal: KRb3Ca6Au2F18, polymorph F1

The nominal charges in KRb3Ca6Au2F18 are K +1, Rb +1, Ca +2, Au +1 and F -1.

## Ordering F1-1 (P2_1)

It stands for 82% of the polymorph at 300 K. Its modes are its own, so what follows isn't averaged with other orderings.

The modes are from r²SCAN+rVV10, and the response to a field from r²SCAN, in our DFT code.

A single crystal shows a mode's Raman tensor entry by entry. With the laser polarised along i and the analyser along j, a line's area goes as the square of the entry ij, summed over a degenerate mode's partners, times (ν₀ − ν)⁴ (n + 1)/ν, as in a powder. So turning the crystal sorts the lines by symmetry. The tensors are those calculated for the Raman spectrum, in the Cartesian axes of the relaxed cell, and are printed in its log.

The largest area is that of the mode at 17 cm⁻¹ (A) in the geometry xx, where the squared entry is 0.0168 Å⁴/amu. With that as 100, at 532 nm and 300 K, the areas are:

| cm⁻¹ | Symmetry | xx | yy | zz | yz | xz | xy |
| --- | --- | --- | --- | --- | --- | --- | --- |
| 17.0 | A | 100.0 | 0.1 | 8.6 | 0.0 | 3.2 | 0.0 |
| 24.4 | B | 0.0 | 0.0 | 0.0 | 1.2 | 0.0 | 4.7 |
| 26.6 | A | 1.2 | 12.3 | 3.9 | 0.0 | 0.1 | 0.0 |
| 29.1 | A | 0.7 | 5.3 | 24.2 | 0.0 | 0.0 | 0.0 |
| 31.8 | A | 49.5 | 0.0 | 2.9 | 0.0 | 1.7 | 0.0 |
| 37.7 | B | 0.0 | 0.0 | 0.0 | 0.1 | 0.0 | 0.8 |
| 37.8 | A | 36.8 | 1.6 | 18.1 | 0.0 | 0.8 | 0.0 |
| 40.9 | B | 0.0 | 0.0 | 0.0 | 2.4 | 0.0 | 0.2 |
| 41.9 | A | 1.3 | 5.8 | 1.1 | 0.0 | 0.3 | 0.0 |
| 44.8 | A | 16.2 | 0.8 | 2.1 | 0.0 | 2.1 | 0.0 |
| 46.0 | B | 0.0 | 0.0 | 0.0 | 0.6 | 0.0 | 1.4 |
| 47.3 | B | 0.0 | 0.0 | 0.0 | 13.3 | 0.0 | 0.4 |
| 49.9 | B | 0.0 | 0.0 | 0.0 | 7.2 | 0.0 | 0.1 |
| 50.0 | A | 9.4 | 9.4 | 23.2 | 0.0 | 0.4 | 0.0 |
| 53.4 | B | 0.0 | 0.0 | 0.0 | 0.0 | 0.0 | 0.0 |
| 55.3 | A | 0.0 | 1.0 | 2.4 | 0.0 | 1.3 | 0.0 |
| 56.0 | B | 0.0 | 0.0 | 0.0 | 0.2 | 0.0 | 0.0 |
| 58.6 | A | 7.7 | 9.3 | 0.0 | 0.0 | 0.1 | 0.0 |
| 61.8 | B | 0.0 | 0.0 | 0.0 | 0.4 | 0.0 | 0.2 |
| 65.3 | A | 1.6 | 1.8 | 9.6 | 0.0 | 0.0 | 0.0 |
| 65.6 | B | 0.0 | 0.0 | 0.0 | 2.1 | 0.0 | 0.0 |
| 71.9 | B | 0.0 | 0.0 | 0.0 | 1.5 | 0.0 | 0.0 |
| 72.8 | A | 0.0 | 0.0 | 1.7 | 0.0 | 0.0 | 0.0 |
| 76.3 | B | 0.0 | 0.0 | 0.0 | 0.1 | 0.0 | 0.1 |
| 77.4 | B | 0.0 | 0.0 | 0.0 | 0.4 | 0.0 | 0.0 |
| 77.4 | A | 0.2 | 0.3 | 0.3 | 0.0 | 0.1 | 0.0 |
| 80.1 | A | 0.0 | 0.0 | 0.0 | 0.0 | 0.1 | 0.0 |
| 84.5 | A | 1.8 | 0.0 | 0.4 | 0.0 | 0.0 | 0.0 |
| 84.7 | B | 0.0 | 0.0 | 0.0 | 0.0 | 0.0 | 0.0 |
| 86.7 | A | 0.3 | 0.1 | 0.1 | 0.0 | 0.0 | 0.0 |
| 88.4 | B | 0.0 | 0.0 | 0.0 | 0.4 | 0.0 | 0.0 |
| 88.7 | B | 0.0 | 0.0 | 0.0 | 2.5 | 0.0 | 0.0 |
| 88.9 | A | 0.0 | 0.0 | 0.0 | 0.0 | 0.0 | 0.0 |
| 92.6 | B | 0.0 | 0.0 | 0.0 | 0.3 | 0.0 | 0.0 |
| 93.8 | A | 1.1 | 0.2 | 0.2 | 0.0 | 0.1 | 0.0 |
| 95.1 | A | 0.0 | 0.0 | 0.0 | 0.0 | 0.1 | 0.0 |
| 99.3 | B | 0.0 | 0.0 | 0.0 | 2.7 | 0.0 | 0.0 |
| 99.6 | A | 0.3 | 0.2 | 0.4 | 0.0 | 0.5 | 0.0 |
| 104.2 | B | 0.0 | 0.0 | 0.0 | 1.0 | 0.0 | 0.0 |
| 105.4 | A | 0.2 | 0.1 | 0.0 | 0.0 | 0.0 | 0.0 |
| 106.2 | B | 0.0 | 0.0 | 0.0 | 0.3 | 0.0 | 0.1 |
| 106.2 | A | 2.6 | 1.0 | 1.7 | 0.0 | 0.1 | 0.0 |
| 111.0 | B | 0.0 | 0.0 | 0.0 | 0.0 | 0.0 | 0.4 |
| 111.4 | A | 0.5 | 0.9 | 0.6 | 0.0 | 1.1 | 0.0 |
| 113.0 | B | 0.0 | 0.0 | 0.0 | 0.3 | 0.0 | 0.5 |
| 116.4 | A | 11.6 | 0.4 | 0.0 | 0.0 | 0.2 | 0.0 |
| 116.5 | B | 0.0 | 0.0 | 0.0 | 0.1 | 0.0 | 0.5 |
| 118.8 | B | 0.0 | 0.0 | 0.0 | 1.6 | 0.0 | 0.0 |
| 123.9 | A | 2.6 | 0.0 | 0.0 | 0.0 | 0.1 | 0.0 |
| 124.0 | B | 0.0 | 0.0 | 0.0 | 2.5 | 0.0 | 1.4 |
| 125.1 | B | 0.0 | 0.0 | 0.0 | 0.1 | 0.0 | 2.1 |
| 126.5 | A | 13.2 | 0.8 | 0.0 | 0.0 | 0.5 | 0.0 |
| 127.7 | A | 0.1 | 1.2 | 0.0 | 0.0 | 0.0 | 0.0 |
| 129.5 | A | 0.3 | 0.2 | 6.0 | 0.0 | 0.0 | 0.0 |
| 133.8 | B | 0.0 | 0.0 | 0.0 | 0.1 | 0.0 | 0.0 |
| 138.7 | B | 0.0 | 0.0 | 0.0 | 0.0 | 0.0 | 0.0 |
| 142.9 | A | 0.5 | 0.1 | 0.1 | 0.0 | 0.1 | 0.0 |
| 144.9 | B | 0.0 | 0.0 | 0.0 | 0.0 | 0.0 | 0.3 |
| 145.0 | A | 0.0 | 1.8 | 0.2 | 0.0 | 0.0 | 0.0 |
| 149.9 | A | 0.0 | 0.2 | 0.0 | 0.0 | 0.3 | 0.0 |
| 151.4 | B | 0.0 | 0.0 | 0.0 | 0.2 | 0.0 | 0.6 |
| 154.5 | A | 1.1 | 0.4 | 0.1 | 0.0 | 0.0 | 0.0 |
| 155.3 | B | 0.0 | 0.0 | 0.0 | 0.8 | 0.0 | 0.1 |
| 160.5 | A | 0.6 | 0.1 | 0.9 | 0.0 | 0.0 | 0.0 |
| 160.8 | B | 0.0 | 0.0 | 0.0 | 0.0 | 0.0 | 0.0 |
| 162.0 | B | 0.0 | 0.0 | 0.0 | 1.7 | 0.0 | 0.2 |
| 163.8 | A | 1.7 | 1.0 | 3.0 | 0.0 | 0.2 | 0.0 |
| 164.7 | B | 0.0 | 0.0 | 0.0 | 0.6 | 0.0 | 0.1 |
| 165.1 | A | 0.0 | 1.2 | 0.2 | 0.0 | 0.0 | 0.0 |
| 171.1 | B | 0.0 | 0.0 | 0.0 | 0.3 | 0.0 | 0.0 |
| 175.4 | A | 1.0 | 0.6 | 0.8 | 0.0 | 0.1 | 0.0 |
| 178.2 | B | 0.0 | 0.0 | 0.0 | 0.2 | 0.0 | 0.1 |
| 179.1 | A | 2.0 | 0.2 | 0.0 | 0.0 | 0.2 | 0.0 |
| 180.2 | A | 2.2 | 0.1 | 0.5 | 0.0 | 0.2 | 0.0 |
| 181.6 | B | 0.0 | 0.0 | 0.0 | 0.1 | 0.0 | 0.1 |
| 184.1 | A | 0.2 | 0.0 | 1.3 | 0.0 | 1.2 | 0.0 |
| 184.4 | B | 0.0 | 0.0 | 0.0 | 0.0 | 0.0 | 0.2 |
| 188.0 | B | 0.0 | 0.0 | 0.0 | 0.3 | 0.0 | 0.2 |
| 188.4 | A | 1.2 | 0.0 | 0.0 | 0.0 | 0.2 | 0.0 |
| 190.0 | A | 0.2 | 0.1 | 7.1 | 0.0 | 0.2 | 0.0 |
| 197.1 | B | 0.0 | 0.0 | 0.0 | 0.0 | 0.0 | 0.0 |
| 198.1 | A | 0.5 | 0.4 | 1.1 | 0.0 | 0.0 | 0.0 |
| 198.9 | B | 0.0 | 0.0 | 0.0 | 0.2 | 0.0 | 0.0 |
| 198.9 | A | 0.1 | 0.1 | 0.0 | 0.0 | 2.0 | 0.0 |
| 200.0 | B | 0.0 | 0.0 | 0.0 | 0.0 | 0.0 | 1.4 |
| 205.2 | A | 1.2 | 0.0 | 0.4 | 0.0 | 0.0 | 0.0 |
| 207.7 | B | 0.0 | 0.0 | 0.0 | 0.1 | 0.0 | 0.1 |
| 208.6 | B | 0.0 | 0.0 | 0.0 | 0.0 | 0.0 | 0.1 |
| 210.4 | A | 0.1 | 0.2 | 3.0 | 0.0 | 0.0 | 0.0 |
| 212.7 | A | 0.1 | 0.1 | 0.8 | 0.0 | 0.1 | 0.0 |
| 215.8 | B | 0.0 | 0.0 | 0.0 | 0.6 | 0.0 | 0.1 |
| 218.6 | B | 0.0 | 0.0 | 0.0 | 1.0 | 0.0 | 0.0 |
| 222.2 | A | 0.5 | 0.2 | 0.8 | 0.0 | 0.3 | 0.0 |
| 224.4 | A | 0.4 | 0.2 | 0.4 | 0.0 | 0.1 | 0.0 |
| 225.0 | B | 0.0 | 0.0 | 0.0 | 0.8 | 0.0 | 0.0 |
| 232.6 | B | 0.0 | 0.0 | 0.0 | 0.0 | 0.0 | 0.0 |
| 234.8 | A | 0.0 | 2.9 | 0.9 | 0.0 | 0.0 | 0.0 |
| 237.1 | A | 0.2 | 0.0 | 0.8 | 0.0 | 0.0 | 0.0 |
| 242.2 | B | 0.0 | 0.0 | 0.0 | 2.6 | 0.0 | 0.1 |
| 242.4 | A | 0.1 | 0.9 | 0.1 | 0.0 | 0.0 | 0.0 |
| 247.9 | A | 0.9 | 4.4 | 0.1 | 0.0 | 0.0 | 0.0 |
| 250.0 | B | 0.0 | 0.0 | 0.0 | 0.0 | 0.0 | 0.0 |
| 250.9 | B | 0.0 | 0.0 | 0.0 | 0.1 | 0.0 | 0.2 |
| 251.0 | A | 0.0 | 0.0 | 0.0 | 0.0 | 0.2 | 0.0 |
| 253.9 | B | 0.0 | 0.0 | 0.0 | 0.0 | 0.0 | 0.4 |
| 255.1 | A | 0.1 | 0.6 | 0.0 | 0.0 | 0.0 | 0.0 |
| 257.7 | B | 0.0 | 0.0 | 0.0 | 0.2 | 0.0 | 1.1 |
| 262.4 | B | 0.0 | 0.0 | 0.0 | 0.1 | 0.0 | 0.0 |
| 263.2 | A | 0.5 | 0.0 | 1.2 | 0.0 | 0.2 | 0.0 |
| 266.7 | B | 0.0 | 0.0 | 0.0 | 0.0 | 0.0 | 0.4 |
| 267.0 | A | 0.3 | 1.9 | 3.6 | 0.0 | 0.9 | 0.0 |
| 270.8 | B | 0.0 | 0.0 | 0.0 | 0.0 | 0.0 | 0.7 |
| 272.0 | A | 0.0 | 1.3 | 0.6 | 0.0 | 0.1 | 0.0 |
| 273.6 | A | 0.0 | 0.0 | 0.0 | 0.0 | 0.0 | 0.0 |
| 273.7 | B | 0.0 | 0.0 | 0.0 | 0.0 | 0.0 | 2.6 |
| 274.4 | B | 0.0 | 0.0 | 0.0 | 0.0 | 0.0 | 0.0 |
| 274.7 | A | 0.3 | 0.5 | 0.3 | 0.0 | 0.2 | 0.0 |
| 279.7 | B | 0.0 | 0.0 | 0.0 | 0.1 | 0.0 | 0.2 |
| 280.3 | A | 0.2 | 2.7 | 0.7 | 0.0 | 0.0 | 0.0 |
| 281.1 | B | 0.0 | 0.0 | 0.0 | 0.4 | 0.0 | 0.7 |
| 282.0 | A | 0.0 | 0.1 | 2.1 | 0.0 | 0.0 | 0.0 |
| 284.5 | B | 0.0 | 0.0 | 0.0 | 0.0 | 0.0 | 0.1 |
| 286.5 | A | 0.2 | 0.0 | 0.1 | 0.0 | 0.4 | 0.0 |
| 293.5 | A | 0.7 | 1.6 | 1.0 | 0.0 | 0.4 | 0.0 |
| 294.6 | B | 0.0 | 0.0 | 0.0 | 0.1 | 0.0 | 0.0 |
| 298.3 | A | 1.1 | 0.2 | 5.8 | 0.0 | 0.1 | 0.0 |
| 299.7 | A | 0.0 | 0.3 | 0.3 | 0.0 | 2.5 | 0.0 |
| 300.7 | B | 0.0 | 0.0 | 0.0 | 0.0 | 0.0 | 0.1 |
| 303.7 | B | 0.0 | 0.0 | 0.0 | 0.5 | 0.0 | 0.1 |
| 304.5 | A | 0.1 | 0.0 | 0.3 | 0.0 | 0.1 | 0.0 |
| 306.5 | A | 0.1 | 0.7 | 0.0 | 0.0 | 0.5 | 0.0 |
| 308.0 | B | 0.0 | 0.0 | 0.0 | 0.0 | 0.0 | 0.0 |
| 312.6 | B | 0.0 | 0.0 | 0.0 | 0.0 | 0.0 | 0.3 |
| 313.4 | A | 0.1 | 0.0 | 0.2 | 0.0 | 0.4 | 0.0 |
| 320.0 | B | 0.0 | 0.0 | 0.0 | 0.6 | 0.0 | 0.0 |
| 322.2 | B | 0.0 | 0.0 | 0.0 | 0.0 | 0.0 | 0.3 |
| 322.7 | A | 0.1 | 0.3 | 0.0 | 0.0 | 0.5 | 0.0 |
| 325.5 | A | 3.1 | 11.4 | 4.4 | 0.0 | 0.0 | 0.0 |
| 326.4 | A | 0.0 | 0.0 | 0.0 | 0.0 | 0.1 | 0.0 |
| 327.0 | B | 0.0 | 0.0 | 0.0 | 0.0 | 0.0 | 0.0 |
| 329.1 | B | 0.0 | 0.0 | 0.0 | 0.6 | 0.0 | 0.0 |
| 332.8 | A | 0.0 | 0.0 | 0.0 | 0.0 | 0.3 | 0.0 |
| 332.8 | B | 0.0 | 0.0 | 0.0 | 0.1 | 0.0 | 0.1 |
| 334.4 | B | 0.0 | 0.0 | 0.0 | 0.3 | 0.0 | 0.0 |
| 336.2 | A | 0.2 | 1.4 | 0.6 | 0.0 | 0.0 | 0.0 |
| 341.7 | A | 0.0 | 0.0 | 0.2 | 0.0 | 0.0 | 0.0 |
| 342.3 | B | 0.0 | 0.0 | 0.0 | 6.2 | 0.0 | 0.0 |
| 351.5 | A | 0.0 | 0.6 | 0.2 | 0.0 | 0.2 | 0.0 |
| 354.0 | B | 0.0 | 0.0 | 0.0 | 0.4 | 0.0 | 0.0 |
| 354.9 | A | 0.1 | 2.5 | 0.4 | 0.0 | 0.0 | 0.0 |
| 356.3 | A | 0.0 | 1.0 | 0.0 | 0.0 | 0.0 | 0.0 |
| 359.0 | B | 0.0 | 0.0 | 0.0 | 0.1 | 0.0 | 0.2 |
| 361.4 | B | 0.0 | 0.0 | 0.0 | 0.1 | 0.0 | 0.5 |
| 361.5 | A | 0.0 | 0.1 | 0.0 | 0.0 | 0.9 | 0.0 |
| 365.6 | A | 0.1 | 2.1 | 0.7 | 0.0 | 0.0 | 0.0 |
| 370.4 | B | 0.0 | 0.0 | 0.0 | 0.0 | 0.0 | 0.0 |
| 372.6 | B | 0.0 | 0.0 | 0.0 | 1.0 | 0.0 | 0.0 |
| 377.2 | A | 0.5 | 0.7 | 0.1 | 0.0 | 0.0 | 0.0 |
| 385.8 | B | 0.0 | 0.0 | 0.0 | 0.1 | 0.0 | 0.0 |
| 396.2 | B | 0.0 | 0.0 | 0.0 | 0.2 | 0.0 | 0.0 |
| 397.7 | A | 0.0 | 0.0 | 0.0 | 0.0 | 0.0 | 0.0 |
| 401.2 | B | 0.0 | 0.0 | 0.0 | 0.1 | 0.0 | 0.0 |
| 401.6 | A | 0.6 | 0.1 | 0.0 | 0.0 | 0.0 | 0.0 |
| 411.6 | A | 0.1 | 1.0 | 0.3 | 0.0 | 0.0 | 0.0 |
| 423.9 | A | 1.0 | 0.8 | 0.1 | 0.0 | 0.0 | 0.0 |
| 428.3 | B | 0.0 | 0.0 | 0.0 | 0.3 | 0.0 | 0.0 |
| 434.2 | A | 0.0 | 0.1 | 0.0 | 0.0 | 0.0 | 0.0 |
| 436.3 | B | 0.0 | 0.0 | 0.0 | 0.0 | 0.0 | 0.0 |
| 446.4 | B | 0.0 | 0.0 | 0.0 | 0.0 | 0.0 | 0.0 |
| 458.8 | A | 0.3 | 0.8 | 1.5 | 0.0 | 0.0 | 0.0 |
| 459.6 | B | 0.0 | 0.0 | 0.0 | 0.1 | 0.0 | 0.0 |
| 491.9 | B | 0.0 | 0.0 | 0.0 | 3.8 | 0.0 | 1.1 |
| 492.2 | A | 13.5 | 75.0 | 13.7 | 0.0 | 0.3 | 0.0 |
| 508.3 | A | 0.0 | 3.2 | 0.0 | 0.0 | 0.0 | 0.0 |
| 511.5 | B | 0.0 | 0.0 | 0.0 | 0.0 | 0.0 | 0.1 |
| 526.0 | A | 0.0 | 0.7 | 0.0 | 0.0 | 0.0 | 0.0 |
| 539.9 | B | 0.0 | 0.0 | 0.0 | 0.0 | 0.0 | 0.0 |

The polar modes' values are for transverse waves, and a geometry that makes a longitudinal or an oblique wave would shift them.

The Raman tensors are static ones, which hold for a laser well below the crystal's electronic transitions. On its k-mesh, r²SCAN+rVV10 gives a gap of 2.90 eV and a smallest direct gap of 3.45 eV. The r²SCAN run for the field gives a gap of 2.99 eV on its own mesh. The laser's 2.33 eV is 0.57 eV below the smallest calculated gap, where the approach to resonance can already strengthen some lines more than others.

These gaps are only a guide to where absorption starts, since semilocal functionals tend to make gaps too small, a k-mesh can miss the band edges, and excitons are left out. The modes' frequencies and symmetries don't depend on the laser, but the strengths are those of scattering far from resonance, and a spectrum measured with this laser may have different ones.

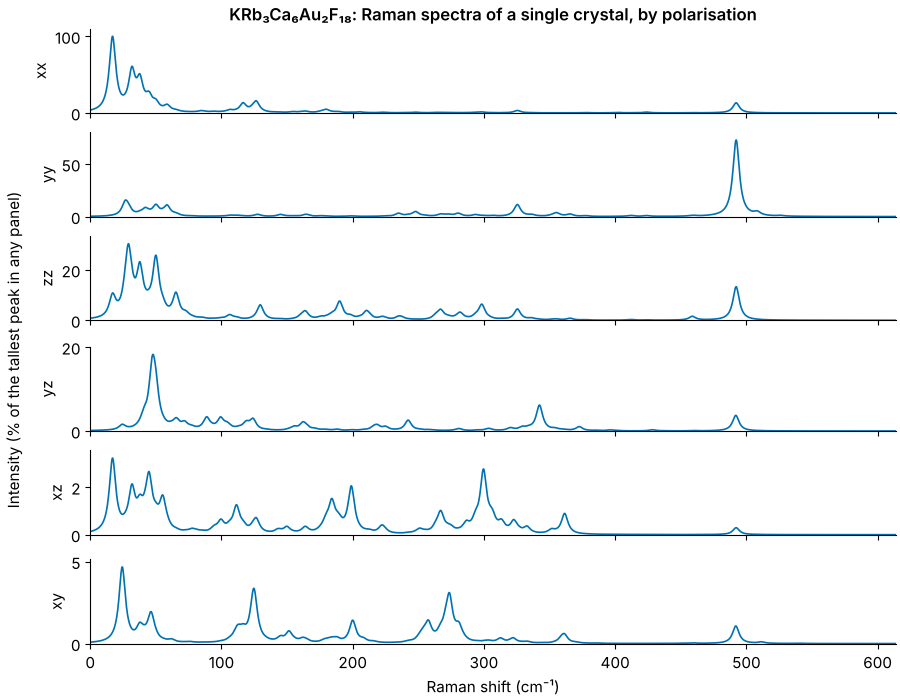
The Raman spectra of a single crystal of ordering F1-1 (P2_1) at 532 nm and 300 K, with resonance left out. Each panel's two letters are the Cartesian axes along which the incoming and the scattered light are polarised, and each has its own scale. Lines are drawn 6 cm⁻¹ wide.

## Ordering F1-10 (P1)

It stands for 13% of the polymorph at 300 K. Its modes are its own, so what follows isn't averaged with other orderings.

The modes are from r²SCAN+rVV10, and the response to a field from r²SCAN, in our DFT code.

A single crystal shows a mode's Raman tensor entry by entry. With the laser polarised along i and the analyser along j, a line's area goes as the square of the entry ij, summed over a degenerate mode's partners, times (ν₀ − ν)⁴ (n + 1)/ν, as in a powder. The tensors are those calculated for the Raman spectrum, in the Cartesian axes of the relaxed cell, and are printed in its log.

The largest area is that of the mode at 11 cm⁻¹ (A) in the geometry xx, where the squared entry is 0.0188 Å⁴/amu. With that as 100, at 532 nm and 300 K, the areas are:

| cm⁻¹ | Symmetry | xx | yy | zz | yz | xz | xy |
| --- | --- | --- | --- | --- | --- | --- | --- |
| 10.7 | A | 100.0 | 4.1 | 0.1 | 0.8 | 0.0 | 1.4 |
| 22.1 | A | 1.3 | 2.7 | 0.3 | 0.6 | 0.7 | 0.2 |
| 25.9 | A | 0.6 | 10.9 | 6.0 | 0.0 | 0.1 | 0.0 |
| 28.7 | A | 0.5 | 0.7 | 0.3 | 0.0 | 0.0 | 0.0 |
| 31.7 | A | 21.7 | 0.7 | 0.0 | 0.0 | 0.0 | 0.3 |
| 37.4 | A | 11.4 | 4.7 | 0.5 | 0.0 | 0.1 | 0.1 |
| 38.4 | A | 0.4 | 0.1 | 0.0 | 0.2 | 0.0 | 0.1 |
| 39.9 | A | 0.7 | 0.0 | 1.0 | 0.1 | 0.1 | 0.0 |
| 41.3 | A | 0.0 | 0.0 | 0.0 | 1.7 | 0.0 | 0.1 |
| 43.3 | A | 0.0 | 0.0 | 0.0 | 2.6 | 0.0 | 0.1 |
| 45.3 | A | 2.6 | 0.7 | 0.0 | 0.4 | 0.2 | 0.3 |
| 46.8 | A | 0.3 | 0.1 | 0.7 | 0.8 | 0.2 | 0.0 |
| 47.9 | A | 0.8 | 0.3 | 0.1 | 1.6 | 0.0 | 0.0 |
| 51.0 | A | 3.7 | 5.9 | 1.5 | 0.0 | 0.0 | 0.1 |
| 52.7 | A | 0.2 | 0.0 | 0.0 | 0.0 | 0.0 | 0.0 |
| 55.8 | A | 0.1 | 0.4 | 0.2 | 0.3 | 0.0 | 0.0 |
| 56.5 | A | 0.3 | 0.4 | 0.1 | 0.0 | 0.0 | 0.3 |
| 58.4 | A | 1.2 | 0.2 | 1.6 | 0.1 | 0.0 | 0.0 |
| 63.9 | A | 0.3 | 0.6 | 0.5 | 0.7 | 0.0 | 0.0 |
| 65.4 | A | 0.3 | 0.2 | 0.4 | 0.1 | 0.0 | 0.0 |
| 67.6 | A | 0.0 | 0.6 | 0.1 | 0.5 | 0.0 | 0.0 |
| 70.0 | A | 0.0 | 1.0 | 0.0 | 0.1 | 0.1 | 0.0 |
| 72.7 | A | 0.2 | 0.3 | 0.0 | 0.6 | 0.0 | 0.0 |
| 73.6 | A | 0.1 | 0.0 | 0.0 | 0.1 | 0.0 | 0.0 |
| 75.7 | A | 0.9 | 0.0 | 0.0 | 0.0 | 0.0 | 0.0 |
| 77.0 | A | 0.1 | 0.0 | 0.0 | 0.0 | 0.0 | 0.0 |
| 80.7 | A | 0.4 | 0.7 | 0.1 | 0.2 | 0.0 | 0.0 |
| 81.3 | A | 0.0 | 0.1 | 0.1 | 0.1 | 0.0 | 0.0 |
| 85.2 | A | 0.2 | 0.1 | 0.1 | 0.0 | 0.0 | 0.0 |
| 86.6 | A | 0.3 | 0.0 | 0.0 | 0.2 | 0.0 | 0.0 |
| 87.4 | A | 0.2 | 0.1 | 0.0 | 0.1 | 0.0 | 0.0 |
| 88.4 | A | 0.0 | 0.1 | 0.0 | 0.0 | 0.0 | 0.0 |
| 89.3 | A | 0.1 | 0.0 | 0.0 | 0.7 | 0.0 | 0.0 |
| 93.8 | A | 0.2 | 0.2 | 0.0 | 0.3 | 0.0 | 0.0 |
| 94.6 | A | 0.6 | 0.0 | 0.0 | 0.0 | 0.0 | 0.0 |
| 97.0 | A | 0.1 | 0.0 | 0.0 | 0.0 | 0.0 | 0.1 |
| 99.1 | A | 0.1 | 0.1 | 0.0 | 0.3 | 0.0 | 0.0 |
| 101.1 | A | 0.1 | 0.0 | 0.0 | 0.0 | 0.0 | 0.1 |
| 101.4 | A | 0.0 | 0.0 | 0.1 | 0.0 | 0.0 | 0.0 |
| 104.7 | A | 1.0 | 0.5 | 0.1 | 0.1 | 0.0 | 0.0 |
| 106.0 | A | 0.9 | 0.0 | 0.1 | 0.1 | 0.0 | 0.0 |
| 107.4 | A | 0.3 | 0.1 | 0.1 | 0.0 | 0.1 | 0.0 |
| 110.6 | A | 0.1 | 0.0 | 0.0 | 0.2 | 0.0 | 0.1 |
| 111.3 | A | 0.0 | 0.1 | 0.1 | 0.0 | 0.3 | 0.0 |
| 113.1 | A | 0.4 | 0.0 | 0.1 | 0.0 | 0.0 | 0.2 |
| 115.0 | A | 0.1 | 0.0 | 0.0 | 0.0 | 0.1 | 0.0 |
| 118.8 | A | 0.7 | 0.0 | 0.0 | 0.1 | 0.2 | 0.0 |
| 120.6 | A | 0.2 | 0.0 | 0.0 | 0.6 | 0.0 | 0.0 |
| 122.6 | A | 0.3 | 0.3 | 0.0 | 0.2 | 0.3 | 0.0 |
| 123.9 | A | 1.6 | 0.0 | 0.0 | 0.0 | 0.0 | 0.1 |
| 125.4 | A | 0.2 | 0.3 | 0.0 | 0.0 | 0.2 | 0.0 |
| 126.8 | A | 4.2 | 0.1 | 0.0 | 0.0 | 0.1 | 0.1 |
| 128.8 | A | 0.1 | 0.4 | 0.3 | 0.1 | 0.0 | 0.0 |
| 131.9 | A | 0.0 | 0.7 | 0.0 | 0.1 | 0.0 | 0.0 |
| 134.2 | A | 1.4 | 0.0 | 0.1 | 0.1 | 0.1 | 0.0 |
| 140.2 | A | 0.5 | 0.2 | 0.0 | 0.2 | 0.1 | 0.0 |
| 142.5 | A | 0.5 | 0.1 | 0.1 | 0.0 | 0.0 | 0.1 |
| 144.8 | A | 0.0 | 0.0 | 0.2 | 0.0 | 0.1 | 0.0 |
| 146.0 | A | 0.1 | 0.1 | 0.1 | 0.0 | 0.0 | 0.0 |
| 150.3 | A | 0.0 | 0.0 | 0.2 | 0.1 | 0.1 | 0.0 |
| 152.3 | A | 0.2 | 0.0 | 0.0 | 0.1 | 0.1 | 0.1 |
| 154.3 | A | 0.1 | 0.0 | 0.2 | 0.0 | 0.0 | 0.0 |
| 155.8 | A | 0.0 | 0.1 | 0.0 | 0.2 | 0.0 | 0.0 |
| 157.8 | A | 0.0 | 0.1 | 0.0 | 0.0 | 0.0 | 0.0 |
| 161.7 | A | 0.6 | 0.2 | 0.0 | 0.0 | 0.0 | 0.0 |
| 163.1 | A | 0.3 | 0.3 | 0.3 | 0.0 | 0.0 | 0.0 |
| 165.1 | A | 0.2 | 0.2 | 0.2 | 0.0 | 0.0 | 0.0 |
| 165.6 | A | 0.3 | 0.0 | 0.1 | 0.5 | 0.0 | 0.0 |
| 166.5 | A | 0.0 | 0.1 | 0.1 | 0.4 | 0.0 | 0.0 |
| 169.2 | A | 1.4 | 0.1 | 0.0 | 0.0 | 0.0 | 0.0 |
| 171.4 | A | 0.0 | 0.6 | 0.1 | 0.0 | 0.0 | 0.0 |
| 173.7 | A | 0.4 | 0.0 | 0.1 | 0.2 | 0.1 | 0.0 |
| 177.6 | A | 0.0 | 0.0 | 0.1 | 0.0 | 0.0 | 0.3 |
| 179.0 | A | 0.0 | 0.0 | 0.0 | 0.0 | 0.0 | 0.0 |
| 180.6 | A | 0.1 | 0.1 | 0.0 | 0.0 | 0.0 | 0.2 |
| 182.2 | A | 0.2 | 0.1 | 0.0 | 0.0 | 0.0 | 0.2 |
| 183.6 | A | 0.1 | 0.1 | 0.1 | 0.0 | 0.1 | 0.0 |
| 185.8 | A | 0.0 | 0.1 | 0.0 | 0.0 | 0.0 | 0.2 |
| 187.0 | A | 0.2 | 0.0 | 0.0 | 0.1 | 0.0 | 0.1 |
| 190.3 | A | 0.1 | 1.9 | 0.0 | 0.0 | 0.0 | 0.0 |
| 191.7 | A | 0.0 | 0.6 | 0.0 | 0.0 | 0.1 | 0.1 |
| 194.0 | A | 0.0 | 0.0 | 0.1 | 0.1 | 0.1 | 0.1 |
| 197.7 | A | 0.0 | 0.0 | 0.0 | 0.0 | 0.1 | 0.0 |
| 199.6 | A | 0.1 | 0.2 | 0.1 | 0.0 | 0.2 | 0.0 |
| 200.8 | A | 0.0 | 0.0 | 0.0 | 0.0 | 0.0 | 0.4 |
| 205.6 | A | 0.4 | 0.1 | 0.0 | 0.0 | 0.0 | 0.0 |
| 208.8 | A | 0.0 | 0.0 | 0.0 | 0.0 | 0.0 | 0.0 |
| 210.2 | A | 0.0 | 0.1 | 0.0 | 0.0 | 0.0 | 0.0 |
| 212.7 | A | 0.0 | 1.1 | 0.0 | 0.1 | 0.0 | 0.0 |
| 213.4 | A | 0.0 | 0.2 | 0.1 | 0.0 | 0.0 | 0.0 |
| 218.1 | A | 0.0 | 0.1 | 0.0 | 0.0 | 0.0 | 0.0 |
| 219.0 | A | 0.0 | 0.1 | 0.0 | 0.3 | 0.0 | 0.0 |
| 221.6 | A | 0.0 | 0.7 | 0.0 | 0.0 | 0.0 | 0.1 |
| 224.2 | A | 0.2 | 0.0 | 0.0 | 0.1 | 0.0 | 0.0 |
| 225.7 | A | 0.1 | 0.1 | 0.0 | 0.1 | 0.0 | 0.0 |
| 231.9 | A | 0.0 | 0.0 | 0.1 | 0.1 | 0.0 | 0.0 |
| 236.3 | A | 0.0 | 0.3 | 0.8 | 0.0 | 0.0 | 0.0 |
| 239.9 | A | 0.0 | 0.0 | 0.2 | 0.3 | 0.0 | 0.0 |
| 241.6 | A | 0.0 | 0.1 | 0.0 | 0.3 | 0.0 | 0.0 |
| 243.3 | A | 0.0 | 0.1 | 0.2 | 0.2 | 0.0 | 0.0 |
| 245.2 | A | 0.0 | 0.0 | 0.1 | 0.2 | 0.0 | 0.0 |
| 248.8 | A | 0.1 | 0.0 | 0.3 | 0.1 | 0.0 | 0.0 |
| 249.4 | A | 0.3 | 0.0 | 0.7 | 0.0 | 0.0 | 0.0 |
| 250.0 | A | 0.0 | 0.0 | 0.1 | 0.0 | 0.0 | 0.0 |
| 255.1 | A | 0.0 | 0.0 | 0.3 | 0.0 | 0.0 | 0.0 |
| 255.8 | A | 0.0 | 0.0 | 0.3 | 0.0 | 0.1 | 0.0 |
| 259.0 | A | 0.0 | 0.0 | 0.1 | 0.1 | 0.3 | 0.0 |
| 259.4 | A | 0.0 | 0.0 | 0.0 | 0.0 | 0.0 | 0.0 |
| 261.9 | A | 0.2 | 0.6 | 0.0 | 0.0 | 0.0 | 0.0 |
| 265.2 | A | 0.1 | 0.5 | 0.1 | 0.0 | 0.0 | 0.3 |
| 266.7 | A | 0.0 | 0.2 | 0.1 | 0.0 | 0.1 | 0.1 |
| 269.3 | A | 0.0 | 0.0 | 0.2 | 0.0 | 0.3 | 0.0 |
| 270.9 | A | 0.0 | 0.3 | 0.4 | 0.0 | 0.3 | 0.0 |
| 271.7 | A | 0.0 | 0.2 | 0.0 | 0.0 | 0.1 | 0.0 |
| 272.7 | A | 0.0 | 0.0 | 0.0 | 0.0 | 0.0 | 0.0 |
| 273.7 | A | 0.0 | 0.0 | 0.0 | 0.0 | 0.6 | 0.0 |
| 274.9 | A | 0.1 | 0.0 | 0.1 | 0.0 | 0.0 | 0.0 |
| 279.8 | A | 0.0 | 0.2 | 0.6 | 0.1 | 0.1 | 0.0 |
| 281.5 | A | 0.0 | 0.1 | 0.1 | 0.0 | 0.0 | 0.0 |
| 283.0 | A | 0.0 | 0.7 | 0.0 | 0.0 | 0.0 | 0.0 |
| 284.7 | A | 0.0 | 0.1 | 0.1 | 0.0 | 0.1 | 0.0 |
| 286.0 | A | 0.0 | 0.0 | 0.5 | 0.0 | 0.0 | 0.0 |
| 288.7 | A | 0.1 | 0.0 | 0.0 | 0.0 | 0.0 | 0.0 |
| 293.6 | A | 0.1 | 0.2 | 0.4 | 0.0 | 0.0 | 0.1 |
| 297.1 | A | 0.0 | 0.0 | 0.0 | 0.0 | 0.0 | 0.1 |
| 298.5 | A | 0.4 | 1.9 | 0.0 | 0.0 | 0.0 | 0.0 |
| 301.3 | A | 0.0 | 0.0 | 0.2 | 0.1 | 0.0 | 0.5 |
| 302.8 | A | 0.0 | 0.2 | 0.1 | 0.1 | 0.0 | 0.3 |
| 304.0 | A | 0.0 | 0.1 | 0.0 | 0.0 | 0.0 | 0.0 |
| 304.5 | A | 0.0 | 0.1 | 0.0 | 0.0 | 0.0 | 0.0 |
| 306.6 | A | 0.0 | 0.0 | 0.1 | 0.0 | 0.0 | 0.1 |
| 309.0 | A | 0.0 | 0.0 | 0.1 | 0.0 | 0.0 | 0.2 |
| 312.0 | A | 0.0 | 0.0 | 0.0 | 0.0 | 0.0 | 0.1 |
| 315.4 | A | 0.0 | 0.1 | 0.1 | 0.0 | 0.0 | 0.1 |
| 319.4 | A | 0.0 | 0.0 | 0.0 | 0.1 | 0.0 | 0.0 |
| 321.6 | A | 0.0 | 0.0 | 0.0 | 0.0 | 0.0 | 0.1 |
| 323.4 | A | 0.4 | 0.6 | 2.4 | 0.0 | 0.0 | 0.0 |
| 324.9 | A | 0.7 | 0.8 | 1.8 | 0.0 | 0.0 | 0.0 |
| 326.7 | A | 0.0 | 0.0 | 0.0 | 0.0 | 0.0 | 0.0 |
| 328.0 | A | 0.0 | 0.0 | 0.0 | 0.5 | 0.0 | 0.0 |
| 329.4 | A | 0.0 | 0.0 | 0.0 | 0.0 | 0.1 | 0.0 |
| 332.9 | A | 0.0 | 0.1 | 0.1 | 0.0 | 0.0 | 0.1 |
| 333.7 | A | 0.0 | 0.0 | 0.0 | 0.1 | 0.0 | 0.1 |
| 334.2 | A | 0.0 | 0.0 | 0.0 | 0.1 | 0.0 | 0.1 |
| 335.4 | A | 0.0 | 0.1 | 0.4 | 0.1 | 0.0 | 0.0 |
| 341.2 | A | 0.0 | 0.0 | 0.1 | 0.5 | 0.0 | 0.0 |
| 342.9 | A | 0.0 | 0.0 | 0.0 | 1.3 | 0.0 | 0.0 |
| 351.2 | A | 0.0 | 0.0 | 0.1 | 0.0 | 0.0 | 0.1 |
| 352.7 | A | 0.0 | 0.0 | 0.4 | 0.1 | 0.0 | 0.0 |
| 354.1 | A | 0.0 | 0.0 | 0.0 | 0.2 | 0.0 | 0.0 |
| 357.2 | A | 0.0 | 0.1 | 0.6 | 0.0 | 0.0 | 0.0 |
| 358.7 | A | 0.0 | 0.0 | 0.0 | 0.1 | 0.2 | 0.0 |
| 361.5 | A | 0.0 | 0.0 | 0.0 | 0.0 | 0.0 | 0.2 |
| 362.4 | A | 0.0 | 0.0 | 0.0 | 0.0 | 0.1 | 0.1 |
| 363.7 | A | 0.0 | 0.3 | 0.9 | 0.0 | 0.0 | 0.0 |
| 369.7 | A | 0.0 | 0.0 | 0.0 | 0.0 | 0.0 | 0.0 |
| 372.3 | A | 0.0 | 0.0 | 0.0 | 0.4 | 0.0 | 0.0 |
| 378.2 | A | 0.2 | 0.0 | 0.3 | 0.0 | 0.0 | 0.0 |
| 384.6 | A | 0.0 | 0.0 | 0.0 | 0.0 | 0.0 | 0.0 |
| 396.2 | A | 0.0 | 0.0 | 0.0 | 0.1 | 0.0 | 0.0 |
| 397.9 | A | 0.0 | 0.0 | 0.1 | 0.0 | 0.0 | 0.0 |
| 398.8 | A | 0.1 | 0.0 | 0.0 | 0.0 | 0.0 | 0.0 |
| 401.7 | A | 0.2 | 0.0 | 0.0 | 0.0 | 0.0 | 0.0 |
| 411.2 | A | 0.1 | 0.1 | 0.1 | 0.0 | 0.0 | 0.0 |
| 423.2 | A | 0.2 | 0.0 | 0.3 | 0.0 | 0.0 | 0.0 |
| 428.4 | A | 0.0 | 0.0 | 0.0 | 0.1 | 0.0 | 0.0 |
| 430.3 | A | 0.0 | 0.0 | 0.1 | 0.0 | 0.0 | 0.0 |
| 436.7 | A | 0.0 | 0.0 | 0.0 | 0.0 | 0.0 | 0.0 |
| 446.1 | A | 0.0 | 0.0 | 0.0 | 0.0 | 0.0 | 0.0 |
| 463.1 | A | 0.0 | 0.2 | 0.0 | 0.0 | 0.0 | 0.0 |
| 475.4 | A | 0.1 | 0.4 | 0.2 | 0.0 | 0.0 | 0.0 |
| 493.3 | A | 2.2 | 2.3 | 12.4 | 0.7 | 0.2 | 0.0 |
| 500.0 | A | 2.7 | 2.6 | 13.5 | 0.7 | 0.3 | 0.1 |
| 513.0 | A | 0.0 | 0.0 | 1.0 | 0.0 | 0.0 | 0.0 |
| 518.8 | A | 0.0 | 0.0 | 0.1 | 0.0 | 0.0 | 0.0 |
| 529.5 | A | 0.0 | 0.0 | 0.0 | 0.0 | 0.0 | 0.0 |
| 544.6 | A | 0.0 | 0.0 | 0.0 | 0.0 | 0.0 | 0.0 |

The polar modes' values are for transverse waves, and a geometry that makes a longitudinal or an oblique wave would shift them.

The Raman tensors are static ones, which hold for a laser well below the crystal's electronic transitions. On its k-mesh, r²SCAN+rVV10 gives a gap of 2.91 eV and a smallest direct gap of 3.48 eV. The r²SCAN run for the field gives a gap of 3.00 eV on its own mesh. The laser's 2.33 eV is 0.58 eV below the smallest calculated gap, where the approach to resonance can already strengthen some lines more than others.

These gaps are only a guide to where absorption starts, since semilocal functionals tend to make gaps too small, a k-mesh can miss the band edges, and excitons are left out. The modes' frequencies and symmetries don't depend on the laser, but the strengths are those of scattering far from resonance, and a spectrum measured with this laser may have different ones.

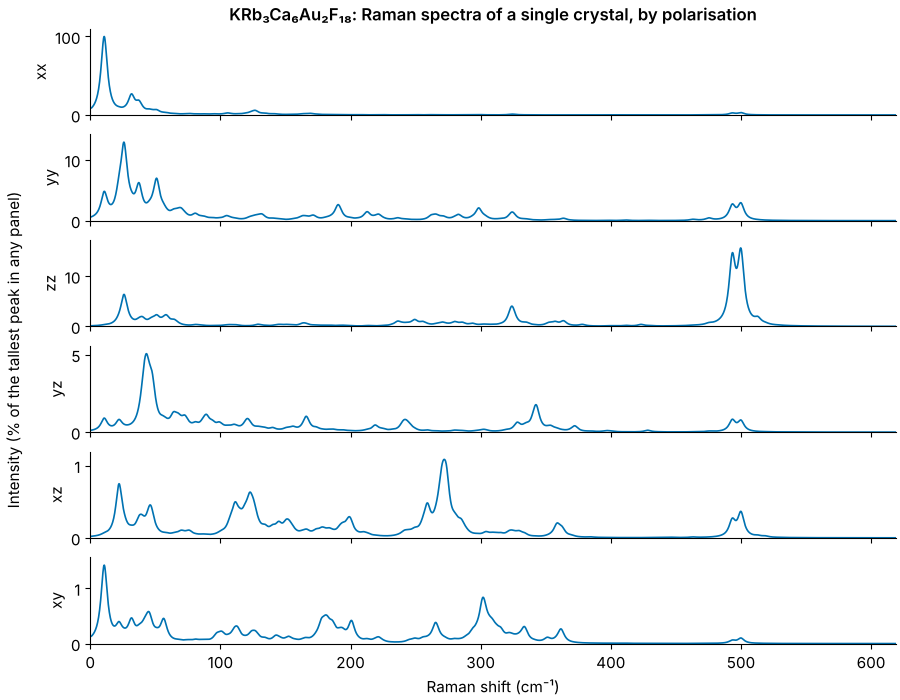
The Raman spectra of a single crystal of ordering F1-10 (P1) at 532 nm and 300 K, with resonance left out. Each panel's two letters are the Cartesian axes along which the incoming and the scattered light are polarised, and each has its own scale. Lines are drawn 6 cm⁻¹ wide.
